# Permittivity and Born charges: Ga2Sb5F21, polymorph S2

The nominal charges in Ga2Sb5F21 are Ga +3, Sb +3 and F -1.

## The electrons' response

A steady field polarises the electrons while the nuclei stay where they are. Density-functional perturbation theory gives that response, local fields included, here in r²SCAN in our DFT code, starting from a mesh of 4×3×2 k-points. The cell is the one that was relaxed for the vibrations, in r²SCAN+rVV10, and the axes are its Cartesian ones. The gap in this run is 5.14 eV.

It printed the following, with the sites numbered from 0 in the order F1, F2, F3, F4, F5, F6, F7, F8, F9, F10, F11, F12, F13, F14, F15, F16, F17, F18, F19, F20, F21, Ga1, Ga2, Sb1, Sb2, Sb3, Sb4, Sb5.

```
  ε∞ (high-frequency dielectric tensor):
        2.589181    -0.029293    -0.044666
       -0.029293     2.743754    -0.083392
       -0.044666    -0.083392     2.783776
  Born effective charges Z* (e; rows j = field, columns β = displacement):
    site 0:
        -0.88577   -0.25140   -0.19627
        -0.36840   -1.61561   -0.42410
        -0.21489   -0.30396   -0.88996
    site 1:
        -1.25939   -0.05708   -0.57701
        -0.07324   -0.63840    0.09243
        -0.75789   -0.03766   -1.41140
    site 2:
        -0.69499    0.38939   -0.08695
         0.26052   -2.43080    0.45363
        -0.12901    0.53017   -0.83157
    site 3:
        -1.07199   -0.32646    0.61214
        -0.46972   -1.19636    0.26355
         0.73814    0.30702   -1.65204
    site 4:
        -0.96290   -0.29977    0.76215
        -0.45158   -1.59623    0.59046
         0.69907    0.52320   -1.75608
    site 5:
        -1.20244    0.25180   -0.54401
         0.26530   -1.49762    0.23100
        -0.36480    0.20670   -1.12042
    site 6:
        -1.57021    0.36780   -0.72084
         0.54625   -0.89726    0.56258
        -0.87534    0.45524   -1.33419
    site 7:
        -1.02451   -0.39069   -0.33804
        -0.57685   -1.32222   -0.61406
        -0.60938   -0.68681   -1.40544
    site 8:
        -1.85129    0.21978   -0.29538
         0.44968   -0.66797    0.12349
        -0.33913    0.11813   -0.81628
    site 9:
        -1.22372    0.41781   -0.81074
         0.51338   -0.94375    0.59277
        -0.74337    0.39463   -1.54827
    site 10:
        -1.19700   -0.84045    0.27754
        -0.72459   -1.66363    0.17120
         0.40333    0.35374   -0.94811
    site 11:
        -1.15027    0.47415    0.53033
         0.65042   -1.45945   -0.56211
         0.68062   -0.59053   -1.33644
    site 12:
        -1.55785    0.40786   -0.67856
         0.64607   -0.84641    0.51178
        -0.60882    0.31288   -1.01343
    site 13:
        -0.62440    0.11129    0.47953
        -0.01969   -2.00706   -1.10929
         0.38192   -0.97396   -2.02166
    site 14:
        -1.50789   -0.53372    0.66186
        -0.50927   -0.94213    0.40600
         0.88606    0.53017   -1.39263
    site 15:
        -1.29641   -0.15811    0.56048
        -0.26240   -1.26601    0.27433
         0.44619    0.18274   -1.18175
    site 16:
        -0.71713    0.37913    0.40183
         0.22741   -1.05146   -0.62196
         0.26149   -0.57099   -1.15751
    site 17:
        -1.27496   -0.20008    0.69949
        -0.24158   -0.69592    0.55298
         1.04530    0.52108   -1.96169
    site 18:
        -1.20657    0.33806    0.37270
         0.36877   -0.96884   -0.30105
         0.51108   -0.24998   -1.52986
    site 19:
        -0.82238    0.14503   -0.07914
         0.31361   -2.08326    0.51640
        -0.05824    0.56502   -0.89600
    site 20:
        -1.11952   -0.28327   -0.34009
        -0.36490   -1.00201   -0.34467
        -0.53087   -0.29233   -1.39529
    site 21:
         3.41511   -0.18281   -0.12730
        -0.09040    3.48262   -0.10670
         0.39325    0.05387    3.62901
    site 22:
         3.28940    0.02482    0.15403
        -0.00729    3.45989   -0.07902
        -0.31129   -0.08274    3.57037
    site 23:
         3.65951    0.33581   -0.11621
        -0.00667    3.95638    0.09816
        -0.19139   -0.35561    4.78059
    site 24:
         3.24286   -0.25181   -0.22752
        -0.19559    4.00998   -0.53618
        -0.28566   -0.35947    4.15504
    site 25:
         3.67283   -0.18482   -0.40725
        -0.01745    3.79981   -0.67831
        -0.30405   -0.45644    3.74003
    site 26:
         3.49138    0.20662    0.35694
         0.22000    3.86558   -0.47771
         0.02131   -0.54921    3.57851
    site 27:
         3.45051   -0.10888   -0.32369
        -0.08178    4.21814    0.41438
        -0.14363    0.45511    4.14648
  Z* charge neutrality: 8.407e-3 e pre-enforcement
  solved inside a basis spanned on kpoints, on 6×4×4 k-points, taken by the longest dipole's decay: ε∞ is read to err by 9.2e-3, Z* by 9.0e-2 e
```

From the change between its meshes, our DFT code puts the error of ε∞ at 0.0092 and that of the charges at 0.09 e.

The principal values of the electronic permittivity ε∞ are 2.565, 2.701 and 2.851, with a mean of 2.706. Their square roots, 1.602, 1.643 and 1.688, are the refractive indices well below the gap and above the vibrations.

## Born charges

A Born charge Z*(αβ) is the dipole along α that appears for each Å that the atom moves along β, which is also the force along β in a field along α. The charges have to sum to zero over the cell. Our DFT code's raw ones missed that by 0.0084 e, which it took off itself. The printed tensors come to the following in e, for one atom of each site:

| Site | Atoms | Mean | Principal values of the symmetric part |
| --- | --- | --- | --- |
| F1 | 1 | -1.130 | -1.90 -0.81 -0.68 |
| F2 | 1 | -1.103 | -2.01 -0.72 -0.58 |
| F3 | 1 | -1.319 | -2.63 -0.70 -0.63 |
| F4 | 1 | -1.307 | -2.29 -1.06 -0.56 |
| F5 | 1 | -1.438 | -2.63 -1.16 -0.53 |
| F6 | 1 | -1.273 | -1.90 -1.21 -0.70 |
| F7 | 1 | -1.267 | -2.54 -0.71 -0.55 |
| F8 | 1 | -1.251 | -2.36 -0.73 -0.67 |
| F9 | 1 | -1.112 | -2.03 -0.73 -0.57 |
| F10 | 1 | -1.239 | -2.48 -0.67 -0.57 |
| F11 | 1 | -1.270 | -2.37 -0.87 -0.57 |
| F12 | 1 | -1.315 | -2.49 -0.84 -0.62 |
| F13 | 1 | -1.139 | -2.29 -0.62 -0.51 |
| F14 | 1 | -1.551 | -3.10 -1.11 -0.44 |
| F15 | 1 | -1.281 | -2.53 -0.68 -0.63 |
| F16 | 1 | -1.248 | -1.90 -1.12 -0.73 |
| F17 | 1 | -0.975 | -1.88 -0.54 -0.51 |
| F18 | 1 | -1.311 | -2.72 -0.74 -0.47 |
| F19 | 1 | -1.235 | -2.02 -0.98 -0.71 |
| F20 | 1 | -1.267 | -2.33 -0.79 -0.68 |
| F21 | 1 | -1.172 | -1.93 -0.86 -0.73 |
| Ga1 | 1 | 3.509 | 3.28 3.52 3.73 |
| Ga2 | 1 | 3.440 | 3.27 3.42 3.63 |
| Sb1 | 1 | 4.132 | 3.58 3.99 4.83 |
| Sb2 | 1 | 3.803 | 3.05 3.82 4.54 |
| Sb3 | 1 | 3.738 | 3.03 3.80 4.39 |
| Sb4 | 1 | 3.645 | 3.02 3.65 4.26 |
| Sb5 | 1 | 3.938 | 3.38 3.78 4.66 |

The mean Born charges are -1.25 on F (nominally -1), +3.47 on Ga (nominally +3) and +3.85 on Sb (nominally +3). A Born charge differs from the ion's own charge because electrons shift along the bonds as their lengths change. The nominal charges are only those assumed for the formula, and needn't be the ions' own.

## The lattice's part

In a slow field the ions move too, along the modes that were calculated for the vibrations at Γ. A mode with the mass-weighted eigenvector e has the dipole p(α) = Σ Z*(αβ) e(β)/√m, summed over the atoms, and adds 4π(e²/4πε₀) p(α) p(β)/(V ω²) to the permittivity, where e²/4πε₀ = 14.400 eV Å.

For the mode that adds most, at 151 cm⁻¹ (A), |p|² is 0.46865 e²/amu, ω² is 0.08392 eV/Å²/amu and V is 396.89 Å³. So it adds 4π × 14.400 × 0.46865/(396.89 × 0.08392) = 2.546 to the trace, or 0.849 to the mean. All the real modes that carry a dipole follow.

| cm⁻¹ | Symmetry | Dipole p (e/√amu) | Δε xx | yy | zz | yz | xz | xy | Mean |
| --- | --- | --- | --- | --- | --- | --- | --- | --- | --- |
| 36.4 | A | -0.0178 0.0242 -0.0146 | 0.030 | 0.055 | 0.020 | -0.033 | 0.025 | -0.040 | 0.035 |
| 46.9 | A | -0.0070 -0.0217 0.0267 | 0.003 | 0.027 | 0.040 | -0.033 | -0.011 | 0.009 | 0.023 |
| 56.4 | A | -0.0325 -0.0879 -0.0910 | 0.041 | 0.301 | 0.323 | 0.312 | 0.115 | 0.112 | 0.222 |
| 62.2 | A | -0.0443 0.0987 0.0674 | 0.063 | 0.313 | 0.146 | 0.213 | -0.096 | -0.140 | 0.174 |
| 69.5 | A | -0.0667 0.1370 -0.0064 | 0.114 | 0.482 | 0.001 | -0.022 | 0.011 | -0.235 | 0.199 |
| 69.8 | A | 0.0281 -0.1524 -0.0408 | 0.020 | 0.590 | 0.042 | 0.158 | -0.029 | -0.109 | 0.218 |
| 73.0 | A | 0.0294 -0.0544 0.0840 | 0.020 | 0.069 | 0.164 | -0.106 | 0.057 | -0.037 | 0.084 |
| 78.1 | A | 0.0858 -0.1330 -0.0026 | 0.150 | 0.360 | 0.000 | 0.007 | -0.005 | -0.232 | 0.170 |
| 82.3 | A | -0.0536 0.1397 -0.0556 | 0.053 | 0.357 | 0.056 | -0.142 | 0.054 | -0.137 | 0.155 |
| 87.5 | A | 0.0526 0.0789 0.0864 | 0.045 | 0.101 | 0.121 | 0.110 | 0.074 | 0.067 | 0.089 |
| 90.7 | A | 0.0988 -0.0194 -0.0279 | 0.147 | 0.006 | 0.012 | 0.008 | -0.041 | -0.029 | 0.055 |
| 94.3 | A | 0.0473 -0.1154 -0.0294 | 0.031 | 0.186 | 0.012 | 0.047 | -0.019 | -0.076 | 0.076 |
| 95.7 | A | 0.0585 -0.0783 0.0411 | 0.046 | 0.083 | 0.023 | -0.044 | 0.033 | -0.062 | 0.051 |
| 101.8 | A | -0.1173 0.0267 0.0615 | 0.164 | 0.009 | 0.045 | 0.020 | -0.086 | -0.037 | 0.073 |
| 104.9 | A | -0.0100 0.0327 0.0400 | 0.001 | 0.012 | 0.018 | 0.015 | -0.005 | -0.004 | 0.010 |
| 111.8 | A | -0.0053 -0.0803 0.1653 | 0.000 | 0.064 | 0.271 | -0.132 | -0.009 | 0.004 | 0.112 |
| 117.9 | A | -0.1621 -0.2076 0.2467 | 0.234 | 0.384 | 0.542 | -0.457 | -0.356 | 0.300 | 0.387 |
| 122.4 | A | 0.0614 0.2365 -0.1695 | 0.031 | 0.463 | 0.238 | -0.332 | -0.086 | 0.120 | 0.244 |
| 129.4 | A | 0.0595 0.0507 -0.0072 | 0.026 | 0.019 | 0.000 | -0.003 | -0.003 | 0.022 | 0.015 |
| 133.5 | A | -0.0457 -0.1371 0.1155 | 0.015 | 0.131 | 0.093 | -0.110 | -0.037 | 0.044 | 0.079 |
| 135.1 | A | 0.0193 0.3198 -0.2979 | 0.003 | 0.695 | 0.603 | -0.647 | -0.039 | 0.042 | 0.433 |
| 143.2 | A | -0.0835 0.1005 -0.1181 | 0.042 | 0.061 | 0.084 | -0.072 | 0.060 | -0.051 | 0.063 |
| 145.8 | A | 0.1213 0.0123 -0.0586 | 0.086 | 0.001 | 0.020 | -0.004 | -0.041 | 0.009 | 0.036 |
| 151.1 | A | -0.0066 0.0422 -0.6832 | 0.000 | 0.010 | 2.536 | -0.157 | 0.025 | -0.002 | 0.849 |
| 152.9 | A | -0.1228 0.1936 0.2953 | 0.080 | 0.199 | 0.463 | 0.303 | -0.192 | -0.126 | 0.247 |
| 157.3 | A | 0.0906 -0.0443 -0.1661 | 0.041 | 0.010 | 0.138 | 0.037 | -0.075 | -0.020 | 0.063 |
| 163.3 | A | 0.0161 -0.0177 0.1035 | 0.001 | 0.001 | 0.050 | -0.008 | 0.008 | -0.001 | 0.017 |
| 171.6 | A | -0.1171 -0.0991 0.4046 | 0.058 | 0.041 | 0.689 | -0.169 | -0.200 | 0.049 | 0.263 |
| 180.6 | A | -0.0002 -0.3061 -0.2145 | 0.000 | 0.356 | 0.175 | 0.250 | 0.000 | 0.000 | 0.177 |
| 182.6 | A | -0.0161 -0.2950 0.1423 | 0.001 | 0.323 | 0.075 | -0.156 | -0.009 | 0.018 | 0.133 |
| 185.6 | A | -0.1295 0.4055 0.4154 | 0.060 | 0.592 | 0.621 | 0.607 | -0.194 | -0.189 | 0.425 |
| 187.0 | A | 0.2223 0.4469 -0.2221 | 0.175 | 0.708 | 0.175 | -0.352 | -0.175 | 0.352 | 0.353 |
| 193.0 | A | -0.0916 -0.2579 0.4267 | 0.028 | 0.221 | 0.606 | -0.366 | -0.130 | 0.079 | 0.285 |
| 194.2 | A | 0.3097 -0.2053 -0.0473 | 0.315 | 0.139 | 0.007 | 0.032 | -0.048 | -0.209 | 0.154 |
| 199.7 | A | -0.1178 -0.3187 -0.0522 | 0.043 | 0.316 | 0.008 | 0.052 | 0.019 | 0.117 | 0.122 |
| 210.9 | A | 0.2142 -0.2621 0.1643 | 0.128 | 0.192 | 0.075 | -0.120 | 0.098 | -0.157 | 0.132 |
| 213.6 | A | -0.0685 0.1180 0.1359 | 0.013 | 0.038 | 0.050 | 0.044 | -0.025 | -0.022 | 0.034 |
| 216.2 | A | 0.1702 -0.1261 0.0369 | 0.077 | 0.042 | 0.004 | -0.012 | 0.017 | -0.057 | 0.041 |
| 221.9 | A | 0.2074 -0.1972 -0.0129 | 0.108 | 0.098 | 0.000 | 0.006 | -0.007 | -0.103 | 0.069 |
| 230.6 | A | -0.2084 0.2551 -0.0235 | 0.101 | 0.152 | 0.001 | -0.014 | 0.011 | -0.124 | 0.085 |
| 235.6 | A | -0.2464 -0.0163 0.0069 | 0.136 | 0.001 | 0.000 | 0.000 | -0.004 | 0.009 | 0.045 |
| 237.1 | A | -0.1742 0.2901 0.2277 | 0.067 | 0.186 | 0.114 | 0.146 | -0.087 | -0.111 | 0.122 |
| 246.3 | A | -0.0797 -0.0452 0.0513 | 0.013 | 0.004 | 0.005 | -0.005 | -0.008 | 0.007 | 0.008 |
| 249.5 | A | 0.0786 0.3094 0.1825 | 0.012 | 0.191 | 0.066 | 0.113 | 0.029 | 0.048 | 0.090 |
| 251.9 | A | -0.1449 0.0508 0.0157 | 0.041 | 0.005 | 0.000 | 0.002 | -0.004 | -0.014 | 0.016 |
| 257.0 | A | -0.1186 0.2242 0.1620 | 0.026 | 0.094 | 0.049 | 0.068 | -0.036 | -0.050 | 0.057 |
| 259.5 | A | 0.1055 0.1554 0.0656 | 0.020 | 0.044 | 0.008 | 0.019 | 0.013 | 0.030 | 0.024 |
| 264.9 | A | 0.2115 0.0165 0.2832 | 0.079 | 0.000 | 0.142 | 0.008 | 0.106 | 0.006 | 0.074 |
| 272.4 | A | 0.1165 0.0086 -0.1073 | 0.023 | 0.000 | 0.019 | -0.002 | -0.021 | 0.002 | 0.014 |
| 279.5 | A | -0.1669 0.0090 0.0858 | 0.044 | 0.000 | 0.012 | 0.001 | -0.023 | -0.002 | 0.019 |
| 281.3 | A | -0.3115 -0.1822 0.0896 | 0.152 | 0.052 | 0.013 | -0.026 | -0.044 | 0.089 | 0.072 |
| 291.3 | A | 0.1883 -0.1935 0.1230 | 0.052 | 0.055 | 0.022 | -0.035 | 0.034 | -0.053 | 0.043 |
| 297.9 | A | -0.0417 0.1467 -0.2515 | 0.002 | 0.030 | 0.088 | -0.052 | 0.015 | -0.009 | 0.040 |
| 300.4 | A | 0.0791 0.0155 -0.2404 | 0.009 | 0.000 | 0.079 | -0.005 | -0.026 | 0.002 | 0.029 |
| 312.5 | A | -0.0362 0.2874 0.0025 | 0.002 | 0.105 | 0.000 | 0.001 | 0.000 | -0.013 | 0.036 |
| 315.8 | A | -0.1435 0.1923 -0.2402 | 0.026 | 0.046 | 0.072 | -0.057 | 0.043 | -0.034 | 0.048 |
| 330.2 | A | 0.1361 0.0123 -0.0091 | 0.021 | 0.000 | 0.000 | 0.000 | -0.001 | 0.002 | 0.007 |
| 337.1 | A | -0.2900 -0.0439 0.0334 | 0.092 | 0.002 | 0.001 | -0.002 | -0.011 | 0.014 | 0.032 |
| 345.5 | A | 0.0422 -0.1053 0.1058 | 0.002 | 0.012 | 0.012 | -0.012 | 0.005 | -0.005 | 0.008 |
| 356.5 | A | 0.0208 0.4372 -0.0224 | 0.000 | 0.186 | 0.000 | -0.010 | 0.000 | 0.009 | 0.062 |
| 378.5 | A | 0.0725 -0.3130 -0.1737 | 0.005 | 0.085 | 0.026 | 0.047 | -0.011 | -0.020 | 0.038 |
| 402.3 | A | 0.0102 -0.1583 -0.0731 | 0.000 | 0.019 | 0.004 | 0.009 | -0.001 | -0.001 | 0.008 |
| 410.7 | A | 0.3715 0.5104 -0.2495 | 0.101 | 0.192 | 0.046 | -0.094 | -0.068 | 0.139 | 0.113 |
| 416.1 | A | 0.3591 -0.2268 -0.6220 | 0.092 | 0.037 | 0.277 | 0.101 | -0.160 | -0.058 | 0.135 |
| 436.4 | A | 0.2799 -0.2024 0.1882 | 0.051 | 0.027 | 0.023 | -0.025 | 0.034 | -0.037 | 0.034 |
| 453.6 | A | 0.2877 -0.4495 0.5328 | 0.050 | 0.122 | 0.171 | -0.144 | 0.092 | -0.078 | 0.114 |
| 465.3 | A | 0.1537 0.5749 -0.1832 | 0.014 | 0.189 | 0.019 | -0.060 | -0.016 | 0.051 | 0.074 |
| 475.9 | A | -0.0194 0.2494 -0.0856 | 0.000 | 0.034 | 0.004 | -0.012 | 0.001 | -0.003 | 0.013 |
| 480.7 | A | -0.4766 -0.2388 -0.0210 | 0.122 | 0.031 | 0.000 | 0.003 | 0.005 | 0.061 | 0.051 |
| 495.0 | A | 0.2798 0.1164 -0.5758 | 0.040 | 0.007 | 0.168 | -0.034 | -0.082 | 0.016 | 0.071 |
| 510.8 | A | 0.1400 0.2858 0.4317 | 0.009 | 0.039 | 0.089 | 0.059 | 0.029 | 0.019 | 0.046 |
| 527.1 | A | 0.1481 -0.2115 -0.0068 | 0.010 | 0.020 | 0.000 | 0.001 | 0.000 | -0.014 | 0.010 |
| 532.4 | A | 0.6865 -0.2290 0.2848 | 0.206 | 0.023 | 0.035 | -0.029 | 0.086 | -0.069 | 0.088 |
| 540.4 | A | -0.1090 0.2117 0.2206 | 0.005 | 0.019 | 0.021 | 0.020 | -0.010 | -0.010 | 0.015 |
| 545.7 | A | -0.6624 -0.1099 -0.1334 | 0.183 | 0.005 | 0.007 | 0.006 | 0.037 | 0.030 | 0.065 |
| 562.4 | A | -0.2632 -0.2057 -0.2804 | 0.027 | 0.017 | 0.031 | 0.023 | 0.029 | 0.021 | 0.025 |
| 580.4 | A | 0.0532 0.1377 0.2620 | 0.001 | 0.007 | 0.025 | 0.013 | 0.005 | 0.003 | 0.011 |
| 590.1 | A | -0.1537 0.0386 0.1397 | 0.008 | 0.001 | 0.007 | 0.002 | -0.008 | -0.002 | 0.005 |
| 590.7 | A | -0.0886 0.0136 0.1016 | 0.003 | 0.000 | 0.004 | 0.000 | -0.003 | 0.000 | 0.002 |
| 619.3 | A | 0.0544 0.1445 0.2049 | 0.001 | 0.007 | 0.014 | 0.010 | 0.004 | 0.003 | 0.007 |
| 628.0 | A | -0.1488 0.1652 0.1679 | 0.007 | 0.009 | 0.009 | 0.009 | -0.008 | -0.008 | 0.008 |

With ε∞, the static permittivity is:

```
 6.939  -0.916  -1.424
-0.916  12.849  -1.296
-1.424  -1.296  13.018
```

Its principal values are 6.40, 12.14 and 14.26, with a mean of 10.93, of which the lattice gives 75%. It is the value at fixed cell shape, harmonic and at 0 K.

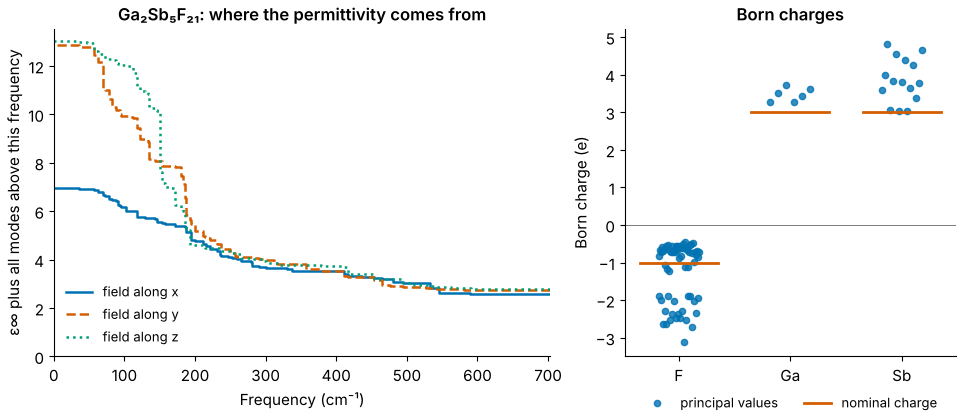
Left: the diagonal entries of the permittivity of polymorph S2 of Ga2Sb5F21, as ε∞ plus what each real polar mode adds, summed from the highest mode down, so that they reach the static values at zero frequency. Right: the three principal values of the Born charge of each site, by element.

## Longitudinal modes

A long longitudinal wave of polarisation carries its own field, which stiffens it. For a wave along the unit vector q, the dynamical matrix gains 4π(e²/4πε₀) (q·p)(q·p)′/(V q·ε∞·q) between any two polar modes. The table has the polar modes' frequencies in cm⁻¹, in order, without that field and for waves along each axis. A row needn't be one mode throughout, since the field mixes them.

| No field | q along x | q along y | q along z |
| --- | --- | --- | --- |
| 36.4 | 36.4 | 36.4 | 36.4 |
| 46.9 | 46.9 | 46.9 | 46.9 |
| 56.4 | 56.5 | 56.9 | 57.0 |
| 62.2 | 62.4 | 62.7 | 62.5 |
| 69.5 | 69.7 | 69.6 | 69.5 |
| 69.8 | 70.1 | 71.9 | 69.9 |
| 73.0 | 73.1 | 73.4 | 73.4 |
| 78.1 | 78.8 | 79.1 | 78.1 |
| 82.3 | 82.6 | 83.9 | 82.5 |
| 87.5 | 87.8 | 88.0 | 87.9 |
| 90.7 | 91.6 | 90.7 | 90.7 |
| 94.3 | 94.5 | 94.9 | 94.3 |
| 95.7 | 96.1 | 96.4 | 95.8 |
| 101.8 | 103.2 | 101.9 | 102.0 |
| 104.9 | 104.9 | 105.0 | 105.0 |
| 111.8 | 111.8 | 112.0 | 112.4 |
| 117.9 | 119.9 | 119.0 | 119.3 |
| 122.4 | 122.9 | 124.7 | 123.3 |
| 129.4 | 129.7 | 129.5 | 129.4 |
| 133.5 | 133.6 | 133.7 | 133.6 |
| 135.1 | 135.1 | 139.9 | 136.8 |
| 143.2 | 143.5 | 144.0 | 143.4 |
| 145.8 | 146.8 | 145.9 | 145.9 |
| 151.1 | 151.1 | 151.1 | 152.6 |
| 152.9 | 153.8 | 154.5 | 156.9 |
| 157.3 | 157.9 | 157.4 | 162.6 |
| 163.3 | 163.3 | 163.3 | 165.2 |
| 171.6 | 172.2 | 171.8 | 176.6 |
| 180.6 | 180.6 | 181.2 | 181.4 |
| 182.6 | 182.6 | 183.3 | 183.0 |
| 185.6 | 185.8 | 186.2 | 186.7 |
| 187.0 | 188.5 | 191.5 | 190.4 |
| 193.0 | 193.1 | 193.8 | 194.2 |
| 194.2 | 198.1 | 197.6 | 199.6 |
| 199.7 | 201.5 | 207.7 | 209.5 |
| 210.9 | 212.5 | 213.2 | 213.0 |
| 213.6 | 213.9 | 215.5 | 216.2 |
| 216.2 | 217.7 | 219.4 | 221.9 |
| 221.9 | 224.2 | 225.9 | 230.0 |
| 230.6 | 232.1 | 233.7 | 231.0 |
| 235.6 | 236.6 | 235.6 | 235.6 |
| 237.1 | 242.6 | 243.7 | 243.8 |
| 246.3 | 246.9 | 246.4 | 246.6 |
| 249.5 | 249.8 | 251.9 | 251.9 |
| 251.9 | 253.4 | 254.6 | 253.0 |
| 257.0 | 257.8 | 258.9 | 258.8 |
| 259.5 | 260.3 | 264.9 | 260.2 |
| 264.9 | 267.7 | 272.4 | 271.3 |
| 272.4 | 273.2 | 273.5 | 276.8 |
| 279.5 | 279.9 | 279.5 | 280.3 |
| 281.3 | 287.7 | 284.9 | 283.5 |
| 291.3 | 296.5 | 294.4 | 292.2 |
| 297.9 | 298.4 | 300.3 | 299.2 |
| 300.4 | 301.9 | 300.7 | 309.3 |
| 312.5 | 312.6 | 314.7 | 312.5 |
| 315.8 | 317.4 | 324.0 | 327.3 |
| 330.2 | 330.9 | 330.2 | 330.2 |
| 337.1 | 343.1 | 337.2 | 337.2 |
| 345.5 | 345.9 | 345.9 | 346.6 |
| 356.5 | 356.5 | 365.5 | 356.5 |
| 378.5 | 378.7 | 384.1 | 379.8 |
| 402.3 | 402.3 | 402.8 | 402.4 |
| 410.7 | 412.8 | 415.0 | 411.3 |
| 416.1 | 422.7 | 425.3 | 429.4 |
| 436.4 | 439.7 | 438.3 | 438.4 |
| 453.6 | 456.6 | 457.7 | 462.9 |
| 465.3 | 466.0 | 474.0 | 470.5 |
| 475.9 | 475.9 | 479.3 | 476.4 |
| 480.7 | 487.2 | 493.7 | 480.7 |
| 495.0 | 498.6 | 501.8 | 504.3 |
| 510.8 | 511.3 | 519.7 | 525.4 |
| 527.1 | 527.3 | 529.5 | 527.1 |
| 532.4 | 538.6 | 537.3 | 537.5 |
| 540.4 | 540.7 | 544.8 | 544.6 |
| 545.7 | 560.5 | 554.7 | 553.0 |
| 562.4 | 580.1 | 572.6 | 571.4 |
| 580.4 | 587.0 | 585.6 | 587.0 |
| 590.1 | 590.5 | 590.5 | 590.5 |
| 590.7 | 610.4 | 590.9 | 600.3 |
| 619.3 | 620.0 | 621.0 | 623.1 |
| 628.0 | 632.9 | 631.5 | 634.3 |

The Lyddane–Sachs–Teller relation checks the bookkeeping: the product of the squared frequencies with the field, over that without it, has to equal ε(0)/ε∞ along q. Along x the product is 2.680, and 6.939/2.589 = 2.680. Along y the product is 4.683, and 12.849/2.744 = 4.683. Along z the product is 4.676, and 13.018/2.784 = 4.676.

Over all directions the highest polar vibration reaches 639 cm⁻¹, against 628 without the field.

## Error bars

The response was calculated again on the same structure in HSE06, from a mesh of 3×2×2, to see how much rests on the functional. That run printed:

```
  ε∞ (high-frequency dielectric tensor):
        2.515459    -0.026644    -0.041835
       -0.026644     2.652972    -0.076338
       -0.041835    -0.076338     2.692195
  Born effective charges Z* (e; rows j = field, columns β = displacement):
    site 0:
        -0.89019   -0.25981   -0.20295
        -0.37657   -1.62316   -0.43485
        -0.22180   -0.31426   -0.89043
    site 1:
        -1.27469   -0.06358   -0.58089
        -0.08510   -0.64263    0.07271
        -0.76044   -0.04867   -1.40650
    site 2:
        -0.70614    0.37935   -0.08529
         0.26450   -2.44044    0.44771
        -0.12694    0.52412   -0.83925
    site 3:
        -1.08596   -0.33617    0.61100
        -0.47392   -1.19670    0.26661
         0.73388    0.30815   -1.63757
    site 4:
        -0.97462   -0.31452    0.76023
        -0.45348   -1.59982    0.59456
         0.70193    0.52593   -1.76179
    site 5:
        -1.20543    0.24468   -0.53401
         0.26489   -1.49214    0.22631
        -0.36527    0.20323   -1.12446
    site 6:
        -1.59213    0.36752   -0.72652
         0.53756   -0.89632    0.55828
        -0.87314    0.45211   -1.32920
    site 7:
        -1.03303   -0.39430   -0.34846
        -0.57547   -1.33307   -0.62319
        -0.61103   -0.69588   -1.41878
    site 8:
        -1.87358    0.22886   -0.29637
         0.44593   -0.66978    0.12408
        -0.33596    0.11616   -0.80786
    site 9:
        -1.23331    0.41867   -0.81152
         0.50767   -0.95224    0.58006
        -0.75170    0.39597   -1.56403
    site 10:
        -1.20415   -0.83466    0.27580
        -0.72462   -1.66115    0.16964
         0.39321    0.33913   -0.94380
    site 11:
        -1.16453    0.48394    0.53841
         0.65018   -1.46447   -0.57067
         0.68333   -0.59816   -1.34619
    site 12:
        -1.57123    0.41619   -0.68055
         0.64010   -0.84891    0.50131
        -0.61321    0.31316   -1.01217
    site 13:
        -0.63556    0.10772    0.47595
        -0.01490   -2.00486   -1.10922
         0.38185   -0.98643   -2.02599
    site 14:
        -1.52585   -0.53521    0.67209
        -0.51470   -0.95338    0.41111
         0.88758    0.52656   -1.40066
    site 15:
        -1.29941   -0.15521    0.54728
        -0.25548   -1.25849    0.26394
         0.44185    0.17957   -1.18247
    site 16:
        -0.73057    0.38192    0.40193
         0.23587   -1.06605   -0.63160
         0.26698   -0.58190   -1.16861
    site 17:
        -1.29589   -0.19711    0.70696
        -0.23903   -0.69652    0.54064
         1.04044    0.51343   -1.95634
    site 18:
        -1.21492    0.33759    0.37387
         0.36866   -0.97644   -0.30005
         0.50917   -0.25105   -1.53135
    site 19:
        -0.83694    0.15439   -0.08000
         0.31143   -2.09304    0.51179
        -0.06010    0.56245   -0.90057
    site 20:
        -1.13067   -0.28680   -0.34434
        -0.36322   -1.00924   -0.34305
        -0.52880   -0.29234   -1.39947
    site 21:
         3.44106   -0.17897   -0.11774
        -0.08440    3.51802   -0.10169
         0.38896    0.05017    3.65076
    site 22:
         3.32078    0.02320    0.15058
        -0.00647    3.49610   -0.07927
        -0.30880   -0.08593    3.59890
    site 23:
         3.70201    0.33876   -0.11862
         0.00246    3.95144    0.10934
        -0.19200   -0.33233    4.76894
    site 24:
         3.29651   -0.24850   -0.22124
        -0.18916    4.02303   -0.52095
        -0.27295   -0.35241    4.13402
    site 25:
         3.71412   -0.17289   -0.39052
        -0.00691    3.80171   -0.65213
        -0.29317   -0.43413    3.75605
    site 26:
         3.50854    0.20063    0.34524
         0.21706    3.87324   -0.43744
         0.03198   -0.50741    3.60045
    site 27:
         3.49576   -0.10569   -0.32034
        -0.08290    4.21532    0.42603
        -0.14587    0.47073    4.13840
  Z* charge neutrality: 1.598e-1 e pre-enforcement
  solved inside a basis spanned on kpoints, on 6×4×4 k-points, taken by the longest dipole's decay: ε∞ is read to err by 1.8e-2, Z* by 1.6e-1 e
```

Its mean ε∞ is 2.6202, and its Born charges differ from the first run's by at most 0.054 e. Our DFT code puts this run's own error in ε∞ at 0.018.

The mean of ε∞ is 2.71 ± 0.01. Worked out again, it changes by 0.009 with ε∞ raised by the program's estimate of its error. With the field's response in HSE06 instead it is 2.62, which the error bar leaves out.

The mean static permittivity is 10.93 ± 0.32. Worked out again, it changes by 0.029 with every frequency raised by 0.12%, as the tests moved the first frozen mode, with its noise added in quadrature; by 0.313 with the Born charges raised by the program's estimate of their error; by 0.009 with ε∞ raised by the program's estimate of its error. In quadrature those give 0.314. With the field's response in HSE06 instead it is 10.86, which the error bar leaves out.

The error bars are numerical, and rounded up. They leave out the functional's own error, which is usually the larger, and all effects of temperature.

```
Our DFT code, r²SCAN, ε∞ and the Born charges: 28 atoms (P1 at rest), 4×3×2 k-points, 500 eV, 52 s on one NVIDIA GB200 GPU
Our DFT code, HSE06, ε∞ and the Born charges: 28 atoms (P1 at rest), 3×2×2 k-points, 500 eV, 5.1 min on one NVIDIA GB200 GPU
```

## Limits

The static value is harmonic, at 0 K and fixed cell shape, and leaves out any conduction by ions or electrons.
